# Piezoelectricity, polarisation and second harmonics: Sr2HSN, polymorph S4

The nominal charges in Sr2HSN are Sr +2, H +1, S -2 and N -3.

## Strained cells

The point group mm2 has no inversion centre, so a strain can polarise the crystal. The relaxed cell was strained in each of the six ways, in both senses, with the atoms held at their fractional places. Each cell gave its polarisation as a Berry phase, its stress and its forces, in r²SCAN+rVV10 in our DFT code, on a mesh of 7×5×4 k-points. Shears are engineering strains, and a positive stress is a tension. The phases are along the cell's three vectors, in cycles, and only their changes mean anything. For each cell our DFT code printed the axis, the mesh, and the electronic, ionic and total phases, and returned the stress in GPa, as xx, yy, zz, yz, xz and xy, and the forces in eV/Å:

```
strain xx +1%
b1 7×5×4 -0.00000000 16.00000000 16.00000000
b2 7×5×4 0.95259312 38.55683059 39.50942371
b3 7×5×4 -0.00000000 32.00000000 32.00000000
stress 1.1328 0.3675 0.2654 0.0000 0.0000 0.0000
H1 0.00000 0.01152 0.01059
H2 0.00000 -0.01152 0.01059
N1 0.00000 -0.00720 -0.00312
N2 0.00000 0.00720 -0.00312
S1 0.00000 0.00650 -0.01285
S2 0.00000 -0.00650 -0.01285
Sr1 0.00000 -0.01572 0.00186
Sr2 0.00000 0.01572 0.00186
Sr3 0.00000 0.00943 0.00353
Sr4 0.00000 -0.00943 0.00353

strain xx -1%
b1 7×5×4 0.00000000 16.00000000 16.00000000
b2 7×5×4 0.95006602 38.55683059 39.50689661
b3 7×5×4 0.00000000 32.00000000 32.00000000
stress -1.2022 -0.4072 -0.2428 0.0000 0.0000 0.0000
H1 0.00000 -0.01007 -0.01059
H2 0.00000 0.01007 -0.01059
N1 0.00000 0.00290 0.00608
N2 0.00000 -0.00290 0.00608
S1 0.00000 0.00088 0.01230
S2 0.00000 -0.00088 0.01230
Sr1 0.00000 0.01233 -0.00391
Sr2 0.00000 -0.01233 -0.00391
Sr3 0.00000 -0.01541 -0.00388
Sr4 0.00000 0.01541 -0.00388

strain yy +1%
b1 7×5×4 -0.00000000 16.00000000 16.00000000
b2 7×5×4 0.95172084 38.55683059 39.50855143
b3 7×5×4 -0.00000000 32.00000000 32.00000000
stress 0.3634 1.1646 0.3428 0.0000 0.0000 0.0000
H1 0.00000 -0.03482 0.05851
H2 0.00000 0.03482 0.05851
N1 0.00000 0.01586 -0.05819
N2 0.00000 -0.01586 -0.05819
S1 0.00000 0.00786 -0.01805
S2 0.00000 -0.00786 -0.01805
Sr1 0.00000 0.00603 0.00059
Sr2 0.00000 -0.00603 0.00059
Sr3 0.00000 0.00522 0.01713
Sr4 0.00000 -0.00522 0.01713

strain yy -1%
b1 7×5×4 0.00000000 16.00000000 16.00000000
b2 7×5×4 0.95092634 38.55683059 39.50775693
b3 7×5×4 0.00000000 32.00000000 32.00000000
stress -0.4115 -1.2241 -0.3221 0.0000 0.0000 0.0000
H1 0.00000 0.03672 -0.05878
H2 0.00000 -0.03672 -0.05878
N1 0.00000 -0.02062 0.06137
N2 0.00000 0.02062 0.06137
S1 0.00000 -0.00043 0.01783
S2 0.00000 0.00043 0.01783
Sr1 0.00000 -0.00852 -0.00260
Sr2 0.00000 0.00852 -0.00260
Sr3 0.00000 -0.01182 -0.01783
Sr4 0.00000 0.01182 -0.01783

strain zz +1%
b1 7×5×4 0.00000000 16.00000000 16.00000000
b2 7×5×4 0.94499823 38.55683059 39.50182882
b3 7×5×4 0.00000000 32.00000000 32.00000000
stress 0.2471 0.3248 1.6442 0.0000 0.0000 0.0000
H1 0.00000 -0.11900 0.26753
H2 0.00000 0.11900 0.26753
N1 0.00000 0.09924 -0.18259
N2 0.00000 -0.09924 -0.18259
S1 0.00000 0.00144 0.00180
S2 0.00000 -0.00144 0.00180
Sr1 0.00000 -0.00286 -0.00534
Sr2 0.00000 0.00286 -0.00534
Sr3 0.00000 0.00884 -0.08140
Sr4 0.00000 -0.00884 -0.08140

strain zz -1%
b1 7×5×4 -0.00000000 16.00000000 16.00000000
b2 7×5×4 0.95777145 38.55683059 39.51460204
b3 7×5×4 0.00000000 32.00000000 32.00000000
stress -0.2615 -0.3406 -1.7947 0.0000 0.0000 0.0000
H1 0.00000 0.13021 -0.28235
H2 0.00000 -0.13021 -0.28235
N1 0.00000 -0.11030 0.18794
N2 0.00000 0.11030 0.18794
S1 0.00000 0.00560 -0.00449
S2 0.00000 -0.00560 -0.00449
Sr1 0.00000 -0.00074 0.00379
Sr2 0.00000 0.00074 0.00379
Sr3 0.00000 -0.01706 0.09510
Sr4 0.00000 0.01706 0.09510

strain yz +2%
b1 7×5×4 0.00000000 16.00000000 16.00000000
b2 7×5×4 0.95136912 38.55683059 39.50819971
b3 7×5×4 0.00061254 32.00000000 32.00061254
stress -0.0153 0.0178 -0.0023 0.7707 0.0000 0.0000
H1 0.00000 0.13339 -0.25964
H2 0.00000 0.13035 0.24657
N1 0.00000 -0.12240 0.26501
N2 0.00000 -0.11754 -0.24864
S1 0.00000 -0.02563 0.01520
S2 0.00000 -0.03295 -0.01631
Sr1 0.00000 -0.00620 0.00511
Sr2 0.00000 -0.00341 -0.00860
Sr3 0.00000 0.01750 0.00142
Sr4 0.00000 0.02688 -0.00012

strain yz -2%
b1 7×5×4 0.00000000 16.00000000 16.00000000
b2 7×5×4 0.95136917 38.55683059 39.50819976
b3 7×5×4 -0.00061253 32.00000000 31.99938747
stress -0.0153 0.0178 -0.0023 -0.7707 0.0000 0.0000
H1 0.00000 -0.13035 0.24655
H2 0.00000 -0.13339 -0.25963
N1 0.00000 0.11753 -0.24863
N2 0.00000 0.12239 0.26500
S1 0.00000 0.03295 -0.01631
S2 0.00000 0.02563 0.01520
Sr1 0.00000 0.00341 -0.00859
Sr2 0.00000 0.00621 0.00511
Sr3 0.00000 -0.02688 -0.00011
Sr4 0.00000 -0.01751 0.00142

strain xz +2%
b1 7×5×4 0.00362061 16.00000000 16.00362061
b2 7×5×4 0.95139251 38.55683059 39.50822310
b3 7×5×4 -0.00000000 32.00000000 32.00000000
stress 0.0167 -0.0122 0.0098 0.0000 0.6355 0.0000
H1 0.04749 -0.00021 0.00161
H2 0.04749 0.00021 0.00161
N1 -0.02939 -0.00183 0.00074
N2 -0.02939 0.00183 0.00074
S1 -0.01671 0.00431 -0.00052
S2 -0.01671 -0.00431 -0.00052
Sr1 0.00651 -0.00201 -0.00115
Sr2 0.00651 0.00201 -0.00115
Sr3 -0.00790 -0.00243 -0.00069
Sr4 -0.00790 0.00243 -0.00069

strain xz -2%
b1 7×5×4 -0.00362060 16.00000000 15.99637940
b2 7×5×4 0.95139246 38.55683059 39.50822305
b3 7×5×4 0.00000000 32.00000000 32.00000000
stress 0.0167 -0.0122 0.0098 0.0000 -0.6355 0.0000
H1 -0.04749 -0.00021 0.00161
H2 -0.04749 0.00021 0.00161
N1 0.02939 -0.00183 0.00074
N2 0.02939 0.00183 0.00074
S1 0.01671 0.00431 -0.00052
S2 0.01671 -0.00431 -0.00052
Sr1 -0.00651 -0.00201 -0.00115
Sr2 -0.00651 0.00201 -0.00115
Sr3 0.00790 -0.00244 -0.00069
Sr4 0.00790 0.00244 -0.00069

strain xy +2%
b1 7×5×4 0.00000000 16.00000000 16.00000000
b2 7×5×4 0.95126844 38.55683059 39.50809903
b3 7×5×4 -0.00000000 32.00000000 32.00000000
stress -0.0656 -0.0646 -0.0004 0.0000 0.0000 1.0275
H1 0.00506 0.00049 0.00006
H2 -0.00506 -0.00049 0.00006
N1 -0.00060 -0.00227 0.00218
N2 0.00060 0.00227 0.00218
S1 0.00375 0.00291 0.00147
S2 -0.00375 -0.00291 0.00147
Sr1 -0.02712 0.00054 -0.00169
Sr2 0.02712 -0.00054 -0.00169
Sr3 0.02019 -0.00566 -0.00203
Sr4 -0.02019 0.00566 -0.00203

strain xy -2%
b1 7×5×4 0.00000000 16.00000000 16.00000000
b2 7×5×4 0.95126839 38.55683059 39.50809898
b3 7×5×4 -0.00000000 32.00000000 32.00000000
stress -0.0656 -0.0646 -0.0004 0.0000 0.0000 -1.0275
H1 -0.00506 0.00049 0.00006
H2 0.00506 -0.00049 0.00006
N1 0.00060 -0.00227 0.00218
N2 -0.00060 0.00227 0.00218
S1 -0.00375 0.00291 0.00147
S2 0.00375 -0.00291 0.00147
Sr1 0.02712 0.00054 -0.00168
Sr2 -0.02712 -0.00054 -0.00168
Sr3 -0.02019 -0.00566 -0.00203
Sr4 0.02019 0.00566 -0.00203
```

A change of one cycle is a polarisation of one electron's charge times that vector over the volume. For the strain zz the phases change by 0.00000, -0.01277, 0.00000 over 2%. Multiplying by the unstrained vectors, dividing by 192.06 Å³ and by the strain, and taking 1 e/Å² as 16.022 C/m² gives 0.000, 0.000, 0.319 C/m² along x, y and z. Here and below a 3×6 matrix has the polarisation along x, y and z as rows and the strains xx, yy, zz, yz, xz and xy as columns. With the atoms held, and averaged over the symmetry, the piezoelectric tensor e in C/m² is:

```
 0.000   0.000   0.000   0.000  -0.061   0.000
 0.000   0.000   0.000  -0.020   0.000   0.000
-0.063  -0.020   0.319   0.000   0.000   0.000
```

Real atoms don't stay put. The strain's forces on them, Λ, shift them by Φ⁻¹Λ, where Φ is the force constants, and the Born charges turn those shifts into a polarisation. The shifts, in Å for a strain of 1, are the following for one atom of each site, along x, y and z:

| Site | xx | yy | zz | yz | xz | xy |
| --- | --- | --- | --- | --- | --- | --- |
| H1 | 0.00 1.07 0.40 | 0.00 -1.73 0.24 | 0.00 -2.20 0.78 | 0.00 0.76 0.06 | 1.81 0.00 0.00 | 0.62 0.00 0.00 |
| N1 | 0.00 -0.06 -0.12 | 0.00 -0.94 0.40 | 0.00 0.14 0.97 | 0.00 -0.17 0.07 | -0.50 0.00 0.00 | 0.16 0.00 0.00 |
| S1 | 0.00 0.26 -0.36 | 0.00 0.95 -0.83 | 0.00 -0.26 -0.08 | 0.00 -0.42 0.26 | -0.69 0.00 0.00 | -0.07 0.00 0.00 |
| Sr1 | 0.00 -0.10 -0.10 | 0.00 0.71 -0.65 | 0.00 -0.14 -0.29 | 0.00 -0.20 -0.10 | -0.01 0.00 0.00 | -0.56 0.00 0.00 |
| Sr3 | 0.00 0.22 0.19 | 0.00 0.96 0.84 | 0.00 0.10 -1.38 | 0.00 0.03 0.20 | -0.61 0.00 0.00 | 0.19 0.00 0.00 |

They add this to e, in C/m²:

```
 0.000   0.000   0.000   0.000   0.315   0.000
 0.000   0.000   0.000   0.168   0.000   0.000
 0.236   0.222  -1.080   0.000   0.000   0.000
```

So the whole tensor is:

```
 0.000   0.000   0.000   0.000   0.255   0.000
 0.000   0.000   0.000   0.147   0.000   0.000
 0.173   0.202  -0.761   0.000   0.000   0.000
```

Its largest entry has a size of 0.76 ± 0.02 C/m². Worked out again, it changes by 0.009 with every frequency raised by 0.07%, as the tests moved the first frozen mode, with its noise added in quadrature; by 0.008 with the Born charges raised by the program's estimate of their error. In quadrature those give 0.012. With the field's response in HSE06 instead it is 0.76 C/m², which the error bar leaves out.

The same shifts lower the elastic constants by ΛᵀΦ⁻¹Λ/V, from a mean of 136.0 GPa for C₁₁, C₂₂ and C₃₃ with the atoms held to 105.2. At zero field, in GPa, they are:

```
112.3   38.2   29.3    0.0    0.0    0.0
 38.2  106.0   25.8    0.0    0.0    0.0
 29.3   25.8   97.2    0.0    0.0    0.0
  0.0    0.0    0.0   26.9    0.0    0.0
  0.0    0.0    0.0    0.0   22.0    0.0
  0.0    0.0    0.0    0.0    0.0   49.6
```

The response to a stress is d = e C⁻¹, in pC/N:

```
 0.00   0.00   0.00   0.00  11.57   0.00
 0.00   0.00   0.00   5.47   0.00   0.00
 2.96   3.17  -9.56   0.00   0.00   0.00
```

Over all directions, the largest longitudinal coefficient, the charge on two faces for a force across them, is 9.6 ± 0.2 pC/N, along (0.00, 0.00, -1.00). Worked out again, it changes by 0.16 with every frequency raised by 0.07%, as the tests moved the first frozen mode, with its noise added in quadrature; by 0.10 with the Born charges raised by the program's estimate of their error. In quadrature those give 0.19. With the field's response in HSE06 instead it is 9.6 pC/N, which the error bar leaves out. The strained cells' mesh, cutoff and step weren't tested, and aren't in these error bars. In Kelvin's form, which doubles the shear constants, the lowest eigenvalue of the elastic constants is 44.1 GPa.

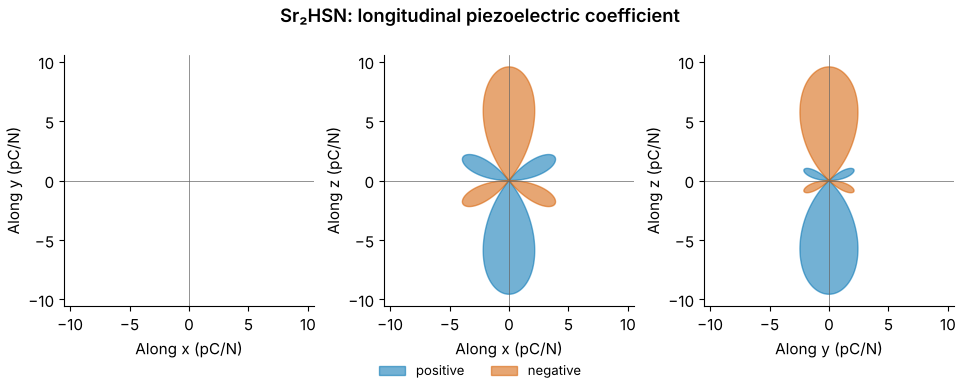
The longitudinal piezoelectric coefficient of polymorph S4 of Sr2HSN in the three Cartesian planes. The distance from the centre is its size along that direction, and the colour its sign. A plane that looks empty has almost none.

## Polarisation

The point group mm2 is polar. A polarisation has a meaning only against a non-polar reference, and the nearest centrosymmetric arrangement that was found in this cell needs an atom to move by 0.65 Å, so none is given.

## Second harmonics

Third-order perturbation theory in r²SCAN gives the electrons' static second-order susceptibility, half of which is the second-harmonic tensor. In pm/V, with the harmonic's polarisation as rows and the pump's pairs xx, yy, zz, yz, xz and xy as columns, it returned the susceptibility:

```
  0.0000    0.0000    0.0000    0.0000   -1.1848    0.0000
  0.0000    0.0000    0.0000    0.2806    0.0000    0.0000
 -1.1848    0.2806  -14.2746    0.0000    0.0000    0.0000
```

Halved and averaged over the symmetry, that is:

```
 0.000   0.000   0.000   0.000  -0.592   0.000
 0.000   0.000   0.000   0.140   0.000   0.000
-0.592   0.140  -7.137   0.000   0.000   0.000
```

The largest static second-harmonic coefficient is d₃₃ = -7.1 ± 0.5 pm/V, and the root mean square for a powder is 3.12. That error bar is the program's own bound. These are the limits at long wavelength. The indices' dispersion, which decides whether the phases can be matched, isn't included.

The error bars are numerical, and rounded up. They leave out the functional's own error, which is usually the larger, and all effects of temperature.

```
Our DFT code, r²SCAN+rVV10, the stress and forces of a strained cell: 10 atoms (Pmn2_1 at rest), 7×5×4 k-points, 500 eV, 20 s (median of 3 runs) on 16 CPU threads (Intel(R) Xeon(R) Processor @ 2.30GHz)
Our DFT code, r²SCAN+rVV10, the stress and forces of a strained cell: 10 atoms (Pmn2_1 at rest), 7×5×4 k-points, 500 eV, 38 s (median of 9 runs) on 16 CPU threads (Intel(R) Xeon(R) Processor @ 2.50GHz)
```

## Limits

All values are at 0 K, for a single domain.
